# Local structure and the atoms' vibrations: HfMo3F22, polymorph S2

The nominal charges in HfMo3F22 are Hf +4, Mo +6 and F -1.

The phonons here are calculated in the learned interatomic potential that was used for the structure search.

Total scattering and X-ray absorption fine structure see distances between atoms, blurred by vibration. Neighbours tend to move together, so the blur is less than their separate motions would give. For two atoms joined by the unit vector d, the mean square relative displacement is σ² = d·U₁·d + d·U₂·d − 2⟨(d·u₁)(d·u₂)⟩, where U is an atom's own mean square displacement and the last term is summed over all the phonons with their phases.

## Polymorph S2

The phonons are the learned potential's, from a supercell of 3120 atoms and a mesh of 12×6×6 wave vectors. Distances are those of its static structure, with no thermal expansion.

### Near contacts

Each row is a set of contacts that symmetry makes equal, in the first shell of its two elements. Two elements are listed if their shortest distance is within 1.25 times the larger of their nearest-neighbour distances. A shell ends at the widest gap in their distances that begins within 1.35 times the shortest. σ² is in Å². The last column is the share of the two atoms' separate motion at 300 K that their moving together removes.

| Pair | Length (Å) | In the primitive cell | σ² at 20 K | σ² at 100 K | σ² at 200 K | σ² at 300 K | σ² at 450 K | σ² at 600 K | Correlation |
| --- | --- | --- | --- | --- | --- | --- | --- | --- | --- |
| Mo–F | 1.814 | 2 | 0.0015 | 0.0015 | 0.0015 | 0.0016 | 0.0018 | 0.0021 | 97% |
| Mo–F | 1.815 | 2 | 0.0015 | 0.0015 | 0.0015 | 0.0016 | 0.0018 | 0.0022 | 97% |
| Mo–F | 1.815 | 2 | 0.0015 | 0.0015 | 0.0015 | 0.0016 | 0.0018 | 0.0021 | 97% |
| Mo–F | 1.816 | 2 | 0.0015 | 0.0015 | 0.0015 | 0.0016 | 0.0018 | 0.0022 | 97% |
| Mo–F | 1.816 | 2 | 0.0015 | 0.0015 | 0.0015 | 0.0016 | 0.0018 | 0.0022 | 97% |
| Mo–F | 1.817 | 2 | 0.0015 | 0.0015 | 0.0015 | 0.0016 | 0.0018 | 0.0022 | 97% |
| Mo–F | 1.817 | 2 | 0.0015 | 0.0015 | 0.0015 | 0.0016 | 0.0018 | 0.0022 | 97% |
| Mo–F | 1.817 | 2 | 0.0015 | 0.0015 | 0.0015 | 0.0016 | 0.0018 | 0.0022 | 97% |
| Mo–F | 1.818 | 2 | 0.0015 | 0.0015 | 0.0015 | 0.0016 | 0.0018 | 0.0022 | 97% |
| Mo–F | 1.818 | 2 | 0.0015 | 0.0015 | 0.0015 | 0.0016 | 0.0018 | 0.0022 | 97% |
| Mo–F | 1.818 | 2 | 0.0015 | 0.0015 | 0.0015 | 0.0016 | 0.0018 | 0.0022 | 97% |
| Mo–F | 1.819 | 2 | 0.0015 | 0.0015 | 0.0015 | 0.0016 | 0.0019 | 0.0022 | 97% |
| Mo–F | 1.819 | 2 | 0.0015 | 0.0015 | 0.0015 | 0.0016 | 0.0019 | 0.0022 | 97% |
| Mo–F | 1.820 | 2 | 0.0015 | 0.0015 | 0.0015 | 0.0016 | 0.0019 | 0.0022 | 97% |
| Mo–F | 1.820 | 2 | 0.0015 | 0.0015 | 0.0015 | 0.0016 | 0.0019 | 0.0022 | 97% |
| Mo–F | 1.820 | 2 | 0.0015 | 0.0015 | 0.0015 | 0.0016 | 0.0019 | 0.0022 | 97% |
| Mo–F | 1.823 | 2 | 0.0015 | 0.0015 | 0.0016 | 0.0017 | 0.0019 | 0.0023 | 97% |
| Mo–F | 1.823 | 2 | 0.0015 | 0.0015 | 0.0016 | 0.0017 | 0.0020 | 0.0023 | 97% |
| Hf–F | 1.878 | 2 | 0.0015 | 0.0015 | 0.0015 | 0.0016 | 0.0019 | 0.0022 | 96% |
| Hf–F | 1.878 | 2 | 0.0015 | 0.0015 | 0.0015 | 0.0016 | 0.0019 | 0.0022 | 96% |
| Hf–F | 2.025 | 2 | 0.0021 | 0.0021 | 0.0023 | 0.0027 | 0.0035 | 0.0044 | 93% |
| Hf–F | 2.025 | 2 | 0.0021 | 0.0021 | 0.0023 | 0.0027 | 0.0035 | 0.0044 | 93% |
| Hf–F | 2.182 | 2 | 0.0028 | 0.0030 | 0.0037 | 0.0048 | 0.0066 | 0.0084 | 89% |
| Hf–F | 2.182 | 2 | 0.0028 | 0.0030 | 0.0037 | 0.0048 | 0.0065 | 0.0084 | 89% |

Where a shell is narrow, a measurement sees its thermal σ² and the static variance of its lengths added together. By kind, and split at any gap of over 0.2 Å, these are:

| Pair | Contacts in the primitive cell | Mean length (Å) | Static variance (Å²) | Thermal σ² at 20 K (Å²) | At 300 K | Range of lengths (Å) | Range of σ² at 300 K |
| --- | --- | --- | --- | --- | --- | --- | --- |
| Mo–F | 36 | 1.818 | 0.0000 | 0.0015 | 0.0016 | 1.814 to 1.823 | 0.0016 to 0.0017 |
| Hf–F | 12 | 2.028 | 0.0154 | 0.0021 | 0.0030 | 1.878 to 2.182 | 0.0016 to 0.0048 |

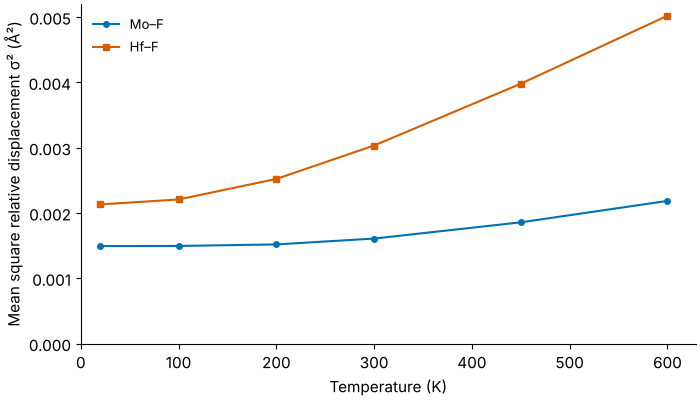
The mean σ² of each kind of near contact in S2. A stiff bond has a small value that rises slowly.

### Pair distribution

Every pair within 13.5 Å adds a Gaussian of variance σ² at its distance. With ρᵢⱼ(r) the pairs of two elements per Å and per atom, each counted from both of its atoms, ρ the atoms per Å³ and w an element's weight, G(r) = Σ wᵢ·wⱼ·ρᵢⱼ(r)/(⟨w⟩²·r) − 4πr·ρ. Here ρ = 1/14.025. For X-rays w is taken as the atomic number, and for neutrons it is the natural element's scattering length in pymatgen's table. At 300 K, in 1/Å²:

| r (Å) | X-rays | neutrons |
| --- | --- | --- |
| 1.20 | −1.08 | −1.08 |
| 1.30 | −1.16 | −1.16 |
| 1.40 | −1.25 | −1.25 |
| 1.50 | −1.34 | −1.34 |
| 1.60 | −1.43 | −1.43 |
| 1.70 | −1.35 | −1.40 |
| 1.80 | 10.00 | 6.20 |
| 1.90 | 1.81 | 0.23 |
| 2.00 | −0.26 | −1.09 |
| 2.10 | −0.74 | −1.35 |
| 2.20 | −0.86 | −1.43 |
| 2.30 | −1.70 | −1.66 |
| 2.40 | −1.58 | −0.65 |
| 2.50 | −0.77 | 1.69 |
| 2.60 | −0.47 | 2.64 |
| 2.70 | −0.96 | 1.45 |
| 2.80 | −1.25 | 0.83 |
| 2.90 | −1.23 | 0.97 |
| 3.00 | −1.29 | 0.85 |
| 3.10 | −1.50 | 0.25 |
| 3.20 | −1.70 | −0.49 |
| 3.30 | −1.39 | −1.06 |
| 3.40 | 1.65 | −1.17 |
| 3.50 | 0.14 | −1.32 |
| 3.60 | −0.45 | −0.29 |
| 3.70 | −0.42 | −0.56 |
| 3.80 | −0.56 | −0.99 |
| 3.90 | −0.54 | −0.80 |
| 4.00 | −0.64 | −0.73 |
| 4.10 | −0.91 | −0.89 |
| 4.20 | −1.15 | −1.06 |
| 4.30 | −1.11 | −1.00 |
| 4.40 | −0.68 | −0.68 |
| 4.50 | 0.14 | −0.13 |
| 4.60 | 1.06 | 0.54 |
| 4.70 | 1.63 | 1.10 |
| 4.80 | 1.89 | 1.49 |
| 4.90 | 2.25 | 1.78 |
| 5.00 | 2.60 | 1.90 |
| 5.10 | 2.67 | 1.84 |
| 5.20 | 2.63 | 1.72 |
| 5.30 | 2.62 | 1.55 |
| 5.40 | 2.36 | 1.21 |
| 5.50 | 1.68 | 0.69 |
| 5.60 | 0.90 | 0.12 |
| 5.70 | 0.31 | −0.36 |
| 5.80 | −0.11 | −0.73 |
| 5.90 | −0.49 | −1.05 |
| 6.00 | −0.91 | −1.34 |
| 6.10 | −1.30 | −1.54 |
| 6.20 | −1.60 | −1.58 |
| 6.30 | −1.79 | −1.44 |
| 6.40 | −1.90 | −1.19 |
| 6.50 | −1.91 | −0.88 |
| 6.60 | −1.79 | −0.56 |
| 6.70 | −1.51 | −0.25 |
| 6.80 | −1.08 | 0.07 |
| 6.90 | −0.58 | 0.43 |
| 7.00 | −0.15 | 0.82 |
| 7.10 | 0.17 | 1.18 |
| 7.20 | 0.42 | 1.45 |
| 7.30 | 0.63 | 1.58 |
| 7.40 | 0.75 | 1.52 |
| 7.50 | 0.61 | 1.25 |
| 7.60 | 0.12 | 0.80 |
| 7.70 | −0.57 | 0.20 |
| 7.80 | −1.08 | −0.43 |
| 7.90 | −1.26 | −0.99 |
| 8.00 | −1.32 | −1.45 |

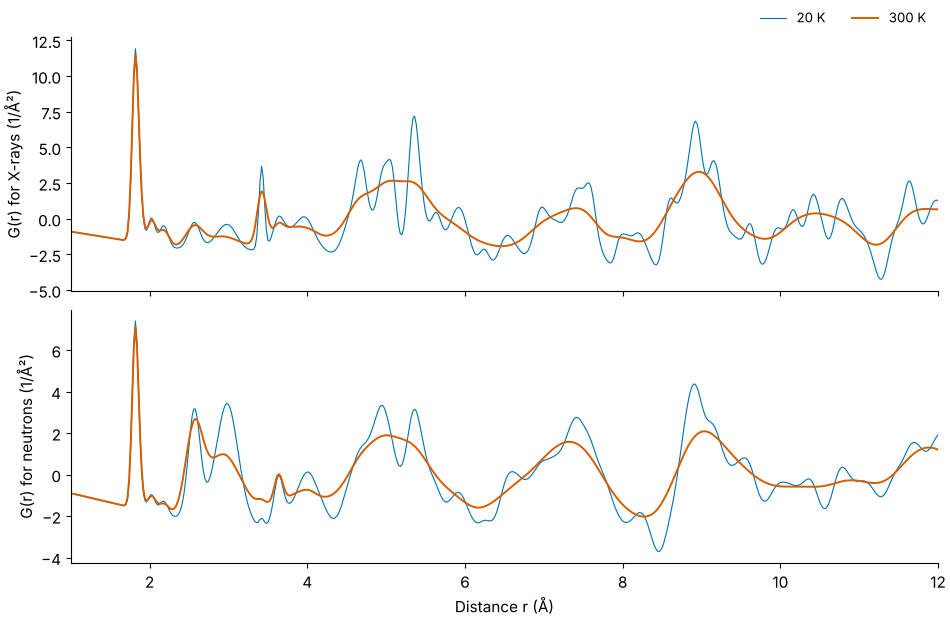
The reduced pair distribution function of S2 at 20 and 300 K, weighted for X-rays and for neutrons. The peaks' widths come from harmonic vibration alone, with no instrument's blur.

### Kinetic energies and isotopes

An atom's kinetic energy K is half of its share of every mode's energy, and its mean force constant is its mass times its mean square angular frequency. K exceeds the classical 3kT/2 by an amount that, when hot, goes as the force constant over the mass, so among one element's sites the stiffest draws the heavy isotopes most. Modes too soft to count elsewhere are given their classical energy here. For a nominal isotope one unit heavier than the element's mean mass m, whether or not it has one, ln β = (K/kT − 3/2)/(m + 1), to first order in the mass. For the first site below at 300 K that is (50.057/25.852 − 1.5)/(19.00 + 1) = 21.82×10⁻³. Between two phases at equilibrium the difference of their 1000 ln β is the vibrational part of the fractionation, per thousand. In the heaviest elements the nucleus's size matters more.

| Element | Atoms | Nearest neighbour (Å) | K at 20 K (meV) | K at 300 K | K at 600 K | Force constant (N/m) | 1000 ln β at 300 K | At 600 K |
| --- | --- | --- | --- | --- | --- | --- | --- | --- |
| F | 2 | 1.818 | 30.636 | 50.057 | 83.800 | 196 | 21.82 | 6.04 |
| F | 2 | 1.817 | 30.523 | 50.029 | 83.787 | 195 | 21.76 | 6.03 |
| F | 2 | 1.815 | 30.959 | 50.188 | 83.878 | 198 | 22.07 | 6.11 |
| F | 2 | 1.814 | 30.947 | 50.222 | 83.901 | 199 | 22.14 | 6.14 |
| F | 2 | 1.818 | 30.473 | 50.013 | 83.778 | 195 | 21.73 | 6.02 |
| F | 2 | 1.817 | 30.563 | 50.070 | 83.813 | 196 | 21.84 | 6.05 |
| F | 2 | 1.878 | 28.173 | 48.771 | 83.072 | 173 | 19.33 | 5.33 |
| F | 2 | 1.816 | 30.859 | 50.151 | 83.857 | 198 | 22.00 | 6.09 |
| F | 2 | 1.819 | 30.547 | 50.009 | 83.771 | 195 | 21.72 | 6.01 |
| F | 2 | 1.878 | 28.185 | 48.775 | 83.074 | 173 | 19.34 | 5.34 |
| F | 2 | 2.025 | 31.430 | 48.141 | 82.492 | 152 | 18.11 | 4.77 |
| F | 2 | 1.820 | 30.311 | 49.938 | 83.733 | 194 | 21.59 | 5.97 |
| F | 2 | 1.823 | 30.547 | 49.826 | 83.651 | 191 | 21.37 | 5.90 |
| F | 2 | 1.820 | 30.288 | 49.932 | 83.729 | 194 | 21.57 | 5.97 |
| F | 2 | 1.819 | 30.545 | 49.973 | 83.749 | 194 | 21.65 | 5.99 |
| F | 2 | 1.820 | 30.543 | 49.961 | 83.740 | 194 | 21.63 | 5.98 |
| F | 2 | 1.823 | 30.523 | 49.817 | 83.646 | 191 | 21.35 | 5.89 |
| F | 2 | 1.817 | 30.567 | 50.040 | 83.793 | 196 | 21.78 | 6.03 |
| F | 2 | 1.816 | 30.716 | 50.113 | 83.835 | 197 | 21.92 | 6.07 |
| F | 2 | 2.025 | 31.427 | 48.140 | 82.491 | 152 | 18.11 | 4.77 |
| F | 2 | 1.815 | 30.914 | 50.209 | 83.893 | 199 | 22.11 | 6.13 |
| F | 2 | 1.818 | 30.497 | 50.021 | 83.782 | 195 | 21.75 | 6.02 |
| Mo | 2 | 1.814 | 27.307 | 49.523 | 83.584 | 960 | 4.29 | 1.20 |
| Mo | 2 | 1.815 | 27.314 | 49.507 | 83.573 | 958 | 4.28 | 1.20 |
| Mo | 2 | 1.815 | 27.323 | 49.525 | 83.585 | 960 | 4.29 | 1.20 |
| Hf | 2 | 1.878 | 14.568 | 42.403 | 79.506 | 567 | 0.78 | 0.21 |

## Limits

As a test, six supercells were drawn from the harmonic phonons' own distribution of displacements, with zero-point motion. This is the rms force that the harmonic constants miss in them, as a share of the whole, at the first of 100, 300 and 600 K where it passes 40%. The test's supercell is smaller than the phonons', and has harmonic constants of its own. A large share need not shift an element's mean frequency much.

| T (K) | All atoms of S2 | F | Mo | Hf |
| --- | --- | --- | --- | --- |
| 300 | 45% | 50% | 34% | 36% |

The motion is harmonic, so the peaks are symmetric. These values have no error bar of their own. With the force constants interpolated between the supercell's own wave vectors, S2 has imaginary modes down to 0.70i THz, which are left out of any sum that meets them. At q = (−1/21, −5/21, −2/21) in the conventional cell's reciprocal axes, interpolation gives 0.70i THz, and a supercell that holds that wave vector gives 0.32 THz. So that mode is an artefact of the interpolation. False softness tends to overstate the atoms' thermal motion, and makes other values that hang on the lowest modes less sure. In S2 45% of the rms force at 300 K isn't harmonic, so its values at that temperature and above are rough. No separate long-range electric term is added to the phonons, so the splitting of longitudinal from transverse optical modes is missing at Γ and rough near it.
